# Adsorption of small molecules: Ba5Mg4Br18, polymorph S1

The nominal charges in Ba5Mg4Br18 are Ba +2, Mg +2 and Br -1.

## Set-up

The slabs are cut from polymorph S1, as DFT relaxed it. Its indices are those of the surface energies.

The adsorption energy is E = E_both − E_slab − E_molecule, which is negative where the molecule binds. It bears on how the crystal takes to air, and on its use as a sensor or a catalyst.

The face is (102), on its best cut. It is the upper side of the (102) slab, whose other side differs and isn't searched. It is in a slab of 54 atoms whose surface cell is 8.14 by 19.03 Å at 80.2°, with one molecule in it. The sites are searched in PET-MAD, an open machine-learned potential trained on r²SCAN, with the D3 dispersion correction added. In each try the molecule is turned at random, lowered at a random place until it touches, and relaxed together with 25 of the slab's atoms. Those over 4 Å under the top are held. Water is also started split, as OH and H. A molecule counts as split if its own bonds have changed. After each try the molecule is taken away and the face relaxed again. If that lies over 0.05 eV under the clean face, the molecule has also set off a change of the face, and E_slab is the changed face's energy. A try doesn't count if it gains over 6 eV, if it only swaps an H with the slab, or if the molecule or a piece of it ends over 4.5 Å from the slab.

## The search

PET-MAD returned −215.6558 eV for the clean slab, and the following for the molecules alone.

| Molecule | Energy (eV) | Bonds (Å) |
| --- | --- | --- |
| H₂O | −15.3019 | O–H 0.96, O–H 0.96 |
| CO₂ | −24.7570 | C–O 1.16, C–O 1.16 |
| CO | −16.0395 | O–C 1.13 |
| NH₃ | −20.7768 | N–H 1.01, N–H 1.01, N–H 1.01 |

### H₂O

The contacts are the shortest distance from each of the molecule's elements to the slab, and name the molecule's atom first. The height is its mean above the face's outermost atom.

| Started | Ended | Energy (eV) | E_slab (eV) | Adsorption energy (eV) | Its bonds (Å) | Closest contacts (Å) | Height (Å) | Face's largest move (Å) | Counts |
| --- | --- | --- | --- | --- | --- | --- | --- | --- | --- |
| split | whole | −232.2127 | −215.6558 | −1.255 | O–H 0.97, O–H 0.97 | O–Mg 2.02, H–Br 2.48 | 0.39 | 0.98 | yes |
| whole | whole | −232.2116 | −215.6558 | −1.254 | O–H 0.97, O–H 0.97 | O–Mg 2.02, H–Br 2.49 | 0.40 | 0.94 | yes |
| whole | whole | −232.2112 | −215.6558 | −1.253 | O–H 0.97, O–H 0.97 | O–Mg 2.02, H–Br 2.51 | 0.37 | 0.85 | yes |
| whole | whole | −232.2104 | −215.6558 | −1.253 | O–H 0.97, O–H 0.97 | O–Mg 2.02, H–Br 2.54 | 0.36 | 0.83 | yes |
| split | whole | −232.1984 | −215.6558 | −1.241 | O–H 0.97, O–H 0.97 | O–Mg 2.05, H–Mg 2.57 | 0.32 | 0.50 | yes |
| split | whole | −232.1955 | −215.6558 | −1.238 | O–H 0.97, O–H 0.97 | O–Mg 2.06, H–Mg 2.58 | 0.37 | 0.49 | yes |
| whole | whole | −232.1944 | −215.6558 | −1.237 | O–H 0.97, O–H 0.97 | O–Mg 2.05, H–Mg 2.58 | 0.34 | 0.44 | yes |
| split | whole | −231.9123 | −215.6558 | −0.955 | O–H 0.97, O–H 0.97 | H–Br 2.57, O–Ba 2.72 | 0.58 | 0.13 | yes |
| whole | whole | −231.9060 | −215.6558 | −0.948 | O–H 0.96, O–H 0.97 | H–Br 2.57, O–Ba 2.73 | 0.47 | 0.21 | yes |
| whole | whole | −231.9058 | −215.6558 | −0.948 | O–H 0.96, O–H 0.97 | H–Br 2.56, O–Ba 2.73 | 0.42 | 0.21 | yes |
| split | whole | −231.9058 | −215.6558 | −0.948 | O–H 0.96, O–H 0.97 | H–Br 2.55, O–Ba 2.74 | 0.48 | 0.24 | yes |
| split | whole | −231.9048 | −215.6558 | −0.947 | O–H 0.96, O–H 0.97 | H–Br 2.55, O–Ba 2.73 | 0.48 | 0.21 | yes |
| whole | whole | −231.9045 | −215.6558 | −0.947 | O–H 0.96, O–H 0.96 | O–Mg 2.04, H–Mg 2.68 | 1.46 | 0.40 | yes |
| whole | whole | −231.9023 | −215.6558 | −0.945 | O–H 0.96, O–H 0.97 | H–Br 2.53, O–Ba 2.74 | 0.50 | 0.25 | yes |
| split | whole | −231.9016 | −215.6558 | −0.944 | O–H 0.96, O–H 0.97 | H–Br 2.55, O–Ba 2.73 | 0.53 | 0.19 | yes |
| split | whole | −231.8899 | −215.6558 | −0.932 | O–H 0.96, O–H 0.97 | H–Br 2.74, O–Ba 2.74 | 0.44 | 0.25 | yes |
| whole | whole | −231.8194 | −215.6558 | −0.862 | O–H 0.96, O–H 0.97 | H–Br 2.57, O–Ba 2.74 | 0.75 | 0.15 | yes |
| split | whole | −231.7237 | −215.6558 | −0.766 | O–H 0.96, O–H 0.96 | O–Ba 2.73, H–Br 2.94 | 1.41 | 0.11 | yes |
| whole | whole | −231.7224 | −215.6558 | −0.765 | O–H 0.96, O–H 0.96 | O–Ba 2.72, H–Br 2.85 | 1.42 | 0.10 | yes |
| split | whole | −231.6893 | −215.6558 | −0.732 | O–H 0.96, O–H 0.97 | O–Ba 2.70, H–Br 2.71 | 1.60 | 0.09 | yes |
| whole | whole | −231.6720 | −215.6558 | −0.714 | O–H 0.96, O–H 0.97 | O–Ba 2.73, H–Br 2.74 | 1.18 | 0.17 | yes |
| whole | whole | −231.6624 | −215.6558 | −0.705 | O–H 0.96, O–H 0.97 | H–Br 2.64, O–Ba 2.72 | 1.50 | 0.16 | yes |
| whole | whole | −231.1524 | −215.6558 | −0.195 | O–H 0.96, O–H 0.96 | H–Br 2.58, O–Br 3.52 | 1.79 | 0.09 | yes |
| whole | whole | −231.0975 | −215.6558 | −0.140 | O–H 0.96, O–H 0.96 | H–Br 2.82, O–Br 3.53 | 2.97 | 0.13 | yes |
| split | split | −231.0965 | −215.6558 | −0.139 | O–H 0.96 | H–Br 1.46, O–Mg 1.96 | −2.72 | 3.80 | yes, though still falling |
| split | split | −229.5594 | −215.6558 | 1.398 | O–H 0.95 | H–Br 1.48, O–Mg 1.79 | 0.43 | 2.37 | yes |
| split | split | −229.2548 | −215.6558 | 1.703 | O–H 0.96 | H–Br 1.45, O–Ba 2.27 | 0.68 | 0.68 | yes |
| split | split | −226.9593 | −215.6558 | 3.998 | O–H 1.02 | H–Mg 1.73, O–Br 1.82 | 1.39 | 0.94 | yes |

### CO₂

| Started | Ended | Energy (eV) | E_slab (eV) | Adsorption energy (eV) | Its bonds (Å) | Closest contacts (Å) | Height (Å) | Face's largest move (Å) | Counts |
| --- | --- | --- | --- | --- | --- | --- | --- | --- | --- |
| whole | whole | −241.1016 | −215.6558 | −0.689 | C–O 1.15, C–O 1.17 | O–Mg 2.18, C–Mg 3.31 | 1.32 | 0.34 | yes |
| whole | whole | −241.1013 | −215.6558 | −0.689 | C–O 1.15, C–O 1.17 | O–Mg 2.19, C–Mg 3.31 | 1.24 | 0.37 | yes |
| whole | whole | −241.0667 | −215.6558 | −0.654 | C–O 1.15, C–O 1.17 | O–Mg 2.19, C–Mg 3.30 | 1.33 | 0.33 | yes |
| whole | whole | −241.0660 | −215.6558 | −0.653 | C–O 1.15, C–O 1.17 | O–Mg 2.19, C–Mg 3.31 | 1.32 | 0.33 | yes |
| whole | whole | −241.0461 | −215.6558 | −0.633 | C–O 1.15, C–O 1.17 | O–Ba 2.85, C–Br 3.95 | 1.31 | 0.19 | yes |
| whole | whole | −241.0235 | −215.6558 | −0.611 | C–O 1.15, C–O 1.17 | O–Ba 2.85, C–Br 3.66 | 1.72 | 0.10 | yes |
| whole | whole | −241.0205 | −215.6558 | −0.608 | C–O 1.15, C–O 1.17 | O–Ba 2.84, C–Br 3.64 | 1.74 | 0.08 | yes |
| whole | whole | −240.9950 | −215.6558 | −0.582 | C–O 1.15, C–O 1.17 | O–Ba 2.86, C–Br 3.55 | 2.02 | 0.09 | yes |
| whole | whole | −240.9899 | −215.6558 | −0.577 | C–O 1.15, C–O 1.16 | O–Ba 2.85, C–Br 3.68 | 1.95 | 0.06 | yes |
| whole | whole | −240.9866 | −215.6558 | −0.574 | C–O 1.15, C–O 1.16 | O–Ba 2.84, C–Br 3.61 | 1.99 | 0.06 | yes |
| whole | whole | −240.9498 | −215.6558 | −0.537 | C–O 1.15, C–O 1.17 | O–Ba 2.91, C–Br 3.41 | 2.14 | 0.10 | yes |
| whole | whole | −240.8870 | −215.6558 | −0.474 | C–O 1.15, C–O 1.17 | O–Mg 2.26, C–Mg 3.17 | 2.30 | 0.36 | yes |
| whole | whole | −240.7650 | −215.6558 | −0.352 | C–O 1.16, C–O 1.16 | C–Br 3.43, O–Br 3.56 | 2.21 | 0.08 | yes |
| whole | whole | −240.6905 | −215.6558 | −0.278 | C–O 1.16, C–O 1.16 | O–Br 3.64, C–Br 3.64 | 3.56 | 0.08 | yes |

### CO

| Started | Ended | Energy (eV) | E_slab (eV) | Adsorption energy (eV) | Its bonds (Å) | Closest contacts (Å) | Height (Å) | Face's largest move (Å) | Counts |
| --- | --- | --- | --- | --- | --- | --- | --- | --- | --- |
| whole | whole | −232.2485 | −215.6558 | −0.553 | O–C 1.12 | C–Mg 2.35, O–Mg 3.47 | 1.01 | 0.32 | yes |
| whole | whole | −232.2477 | −215.6558 | −0.552 | O–C 1.12 | C–Mg 2.33, O–Mg 3.45 | 1.08 | 0.28 | yes |
| whole | whole | −232.0960 | −215.6558 | −0.401 | O–C 1.12 | C–Ba 3.18, O–Br 3.93 | 1.44 | 0.05 | yes |
| whole | whole | −232.0864 | −215.6558 | −0.391 | O–C 1.12 | C–Ba 3.16, O–Br 4.10 | 1.70 | 0.07 | yes |
| whole | whole | −232.0712 | −215.6558 | −0.376 | O–C 1.12 | C–Ba 3.19, O–Br 3.80 | 1.56 | 0.09 | yes |
| whole | whole | −232.0202 | −215.6558 | −0.325 | O–C 1.13 | O–Mg 2.35, C–Mg 3.44 | 0.90 | 0.26 | yes |
| whole | whole | −231.9973 | −215.6558 | −0.302 | O–C 1.13 | O–Ba 3.00, C–Br 3.71 | 1.04 | 0.08 | yes |
| whole | whole | −231.9638 | −215.6558 | −0.268 | O–C 1.13 | O–Ba 3.07, C–Br 3.79 | 0.97 | 0.13 | yes |
| whole | whole | −231.9603 | −215.6558 | −0.265 | O–C 1.13 | O–Ba 3.03, C–Br 3.62 | 1.46 | 0.11 | yes |
| whole | whole | −231.8870 | −215.6558 | −0.192 | O–C 1.13 | O–Ba 3.20, C–Br 3.59 | 1.92 | 0.09 | yes |
| whole | whole | −231.8399 | −215.6558 | −0.145 | O–C 1.12 | O–Mg 3.38, C–Br 3.68 | 1.87 | 0.08 | yes |
| whole | whole | −231.8270 | −215.6558 | −0.132 | O–C 1.13 | C–Br 3.54, O–Br 3.73 | 2.75 | 0.07 | yes |
| whole | whole | −231.8175 | −215.6558 | −0.122 | O–C 1.13 | O–Br 3.68, C–Br 3.78 | 3.58 | 0.08 | yes |
| whole | whole | −231.7870 | −215.6558 | −0.092 | O–C 1.13 | C–Br 3.49, O–Br 3.75 | 2.28 | 0.09 | yes |

### NH₃

| Started | Ended | Energy (eV) | E_slab (eV) | Adsorption energy (eV) | Its bonds (Å) | Closest contacts (Å) | Height (Å) | Face's largest move (Å) | Counts |
| --- | --- | --- | --- | --- | --- | --- | --- | --- | --- |
| whole | whole | −237.8463 | −215.6558 | −1.414 | N–H 1.01, N–H 1.02, N–H 1.02 | N–Mg 2.15, H–Mg 2.66 | 0.66 | 0.45 | yes |
| whole | whole | −237.8453 | −215.6558 | −1.413 | N–H 1.01, N–H 1.02, N–H 1.02 | N–Mg 2.15, H–Mg 2.66 | 0.61 | 0.48 | yes |
| whole | whole | −237.8439 | −215.6558 | −1.411 | N–H 1.01, N–H 1.02, N–H 1.02 | N–Mg 2.15, H–Mg 2.67 | 0.60 | 0.50 | yes |
| whole | whole | −237.5645 | −215.6558 | −1.132 | N–H 1.01, N–H 1.01, N–H 1.01 | N–Mg 2.16, H–Mg 2.66 | 1.53 | 0.44 | yes |
| whole | whole | −237.4209 | −215.6558 | −0.988 | N–H 1.01, N–H 1.01, N–H 1.02 | N–Ba 2.86, H–Br 3.10 | 0.74 | 0.15 | yes |
| whole | whole | −237.4193 | −215.6558 | −0.987 | N–H 1.01, N–H 1.01, N–H 1.02 | N–Ba 2.86, H–Br 3.18 | 0.79 | 0.14 | yes |
| whole | whole | −237.4179 | −215.6558 | −0.985 | N–H 1.01, N–H 1.01, N–H 1.02 | H–Br 2.84, N–Ba 2.85 | 0.93 | 0.10 | yes |
| whole | whole | −237.4126 | −215.6558 | −0.980 | N–H 1.01, N–H 1.01, N–H 1.02 | N–Ba 2.85, H–Br 3.12 | 0.84 | 0.13 | yes |
| whole | whole | −237.3765 | −215.6558 | −0.944 | N–H 1.01, N–H 1.01, N–H 1.02 | N–Ba 2.85, H–Br 2.93 | 1.14 | 0.09 | yes |
| whole | whole | −237.2629 | −215.6558 | −0.830 | N–H 1.01, N–H 1.01, N–H 1.01 | N–Ba 2.83, H–Br 2.92 | 1.55 | 0.12 | yes |
| whole | whole | −237.2590 | −215.6558 | −0.826 | N–H 1.01, N–H 1.01, N–H 1.01 | N–Ba 2.84, H–Br 3.05 | 1.61 | 0.17 | yes |
| whole | whole | −236.6709 | −215.6558 | −0.238 | N–H 1.01, N–H 1.01, N–H 1.01 | H–Br 3.08, N–Br 3.74 | 1.61 | 0.07 | yes |
| whole | whole | −236.5977 | −215.6558 | −0.165 | N–H 1.01, N–H 1.01, N–H 1.01 | H–Br 2.90, N–Br 3.70 | 2.27 | 0.09 | yes |
| whole | whole | −236.5594 | −215.6558 | −0.127 | N–H 1.01, N–H 1.01, N–H 1.01 | H–Br 3.19, N–Br 3.61 | 3.47 | 0.05 | yes |

For the most strongly bound try, NH₃, E = −237.8463 − (−215.6558) − (−20.7768) = −1.414 eV. The whole search took 6 minutes on a machine with 60 CPU cores.

## The check in DFT

These lowest tries are run as they are in r²SCAN+rVV10, with a dipole correction, a 600 eV cutoff and a 2×1×1 mesh. Forces remain, since DFT relaxes nothing here and the held atoms never moved. For the clean slab VASP printed:

```
       N       E                     dE             d eps       ncg     rms          rms(c)
DAV:   1    -0.886915685006E+03   -0.88692E+03   -0.11305E+01   992   0.868E+00    0.212E+00
DAV:   2    -0.886936558196E+03   -0.20873E-01   -0.94334E-01  1592   0.394E+00    0.147E+00
DAV:   3    -0.886865901234E+03    0.70657E-01   -0.23105E-01  1392   0.104E+00    0.432E-01
DAV:   4    -0.886869054633E+03   -0.31534E-02   -0.62022E-02  1304   0.444E-01    0.290E-01
DAV:   5    -0.886868424064E+03    0.63057E-03   -0.56251E-03  1440   0.206E-01    0.147E-01
DAV:   6    -0.886868219543E+03    0.20452E-03   -0.17259E-03  1168   0.971E-02    0.297E-02
DAV:   7    -0.886868491611E+03   -0.27207E-03   -0.38978E-04  1264   0.540E-02    0.281E-02
DAV:   8    -0.886868710986E+03   -0.21938E-03   -0.11040E-04   856   0.346E-02    0.136E-02
DAV:   9    -0.886869077291E+03   -0.36630E-03   -0.86028E-05   792   0.390E-02    0.569E-03
DAV:  10    -0.886869335586E+03   -0.25830E-03   -0.97608E-05   808   0.422E-02    0.571E-03
DAV:  11    -0.886869530337E+03   -0.19475E-03   -0.57603E-05   736   0.410E-02    0.358E-03
DAV:  12    -0.886869612909E+03   -0.82573E-04   -0.39640E-05   768   0.342E-02    0.174E-03
DAV:  13    -0.886869645242E+03   -0.32332E-04   -0.23933E-05   784   0.284E-02
   1 F= -.88686965E+03 E0= -.88686965E+03  d E =-.130598E-19

  FREE ENERGIE OF THE ION-ELECTRON SYSTEM (eV)
  ---------------------------------------------------
  free  energy   TOTEN  =      -886.86964524 eV

  energy  without entropy=     -886.86964524  energy(sigma->0) =     -886.86964524

 dipolmoment           0.000000      0.000000     -0.227674 electrons x Angstroem
```

With NH₃:

```
       N       E                     dE             d eps       ncg     rms          rms(c)
DAV:   1    -0.908482979377E+03   -0.90848E+03   -0.11224E+01  1024   0.876E+00    0.212E+00
DAV:   2    -0.908501189534E+03   -0.18210E-01   -0.83920E-01  1680   0.352E+00    0.144E+00
DAV:   3    -0.908437834640E+03    0.63355E-01   -0.22254E-01  1448   0.101E+00    0.396E-01
DAV:   4    -0.908441083062E+03   -0.32484E-02   -0.54656E-02  1456   0.470E-01    0.296E-01
DAV:   5    -0.908440306747E+03    0.77631E-03   -0.39350E-03  1552   0.201E-01    0.155E-01
DAV:   6    -0.908440081017E+03    0.22573E-03   -0.17103E-03  1216   0.959E-02    0.317E-02
DAV:   7    -0.908440431972E+03   -0.35096E-03   -0.47894E-04  1368   0.615E-02    0.317E-02
DAV:   8    -0.908440643536E+03   -0.21156E-03   -0.87232E-05   840   0.344E-02    0.168E-02
DAV:   9    -0.908441047316E+03   -0.40378E-03   -0.15256E-04   912   0.443E-02    0.656E-03
DAV:  10    -0.908441249037E+03   -0.20172E-03   -0.56785E-05   848   0.396E-02    0.450E-03
DAV:  11    -0.908441497431E+03   -0.24839E-03   -0.71520E-05   824   0.375E-02    0.304E-03
DAV:  12    -0.908441556107E+03   -0.58676E-04   -0.34138E-05   848   0.370E-02    0.237E-03
DAV:  13    -0.908441636858E+03   -0.80751E-04   -0.29714E-05   784   0.228E-02    0.116E-03
DAV:  14    -0.908441705555E+03   -0.68697E-04   -0.25566E-05   848   0.268E-02    0.126E-03
DAV:  15    -0.908441716247E+03   -0.10693E-04   -0.14907E-05   848   0.194E-02
   1 F= -.90844172E+03 E0= -.90844172E+03  d E =-.136214E-10

  FREE ENERGIE OF THE ION-ELECTRON SYSTEM (eV)
  ---------------------------------------------------
  free  energy   TOTEN  =      -908.44171625 eV

  energy  without entropy=     -908.44171625  energy(sigma->0) =     -908.44171625

 dipolmoment           0.000000      0.000000     -0.641174 electrons x Angstroem

 POSITION                                       TOTAL-FORCE (eV/Angst)
 -----------------------------------------------------------------------------------
      7.77928     17.26925     19.67713         0.027022      0.046979      0.151279
      7.09724     16.01856     18.88662        -0.079711     -0.081838      0.005539
      8.51954     16.61889     18.38898         0.105584     -0.010729     -0.079699
      7.60967     16.88813     18.75477        -0.101956      0.089664     -0.105374
      4.28062      6.98327     10.12337         0.020097     -0.077983     -0.055470
      8.40321     13.25447     10.38208        -0.013953     -0.102908     -0.057401
      1.03624      0.67999     10.39025         0.030503      0.050298     -0.061363
      3.32619      3.49095     12.10788         0.031220     -0.055319     -0.312145
      4.31516      2.92443     15.95441         0.009872      0.042314      0.001207
      8.43859      9.20931     16.21757        -0.018453      0.006989      0.021787
      4.22748     15.41952     16.48171         0.017633      0.015686      0.019596
      6.51882     18.14136     17.39431         0.053931     -0.083021      0.005148
      4.70951      5.48029      8.07883         0.001905      0.021721      0.051141
      8.20945     11.39934      8.57996        -0.009632      0.035981      0.048907
      4.67933     17.55497      8.68630         0.013901     -0.014699      0.024348
      2.93906      8.81837      8.87954         0.033334      0.044264      0.041589
      9.76309     15.02045      9.00754        -0.010303      0.027434      0.033659
      7.61794      1.85523      8.68675         0.006427     -0.039026      0.037583
      5.98025     14.25021      9.71887        -0.011324      0.046766      0.029751
      6.77791      8.05275      9.79312        -0.019575      0.026776      0.047973
      3.37544      2.01358      9.96431        -0.013486     -0.054570     -0.011352
      1.96576      5.87240     10.92232         0.147026     -0.027943      0.075547
      2.65396     12.18547     11.17091         0.038924      0.083056      0.120297
     10.15850     18.33326     11.52984         0.146107      0.136847     -0.003554
      5.46757      5.04685     11.70198        -0.097764     -0.037623      0.342711
      7.03281     11.57298     12.04687        -0.001346      0.093896      0.365571
      5.63002     17.86522     12.18112        -0.214933      0.114120      0.227457
      0.82549      2.72502     12.38472        -0.103150     -0.061240     -0.273463
      4.16973      8.63974     12.39232         0.112080     -0.093005     -0.085921
      8.48376     14.96173     12.48134        -0.098286     -0.117827     -0.126302
      4.54676      1.68406     13.64327        -0.151930      0.077317      0.028249
      8.29847      7.36581     14.11797         0.074538      0.033169      0.296415
      4.49054     13.52412     14.52225        -0.014645      0.007475     -0.061672
      2.99897      4.83055     14.39234        -0.012903     -0.047481     -0.004540
      9.76903     10.85371     14.56153        -0.016953      0.005469     -0.010562
     10.80808     16.58720     14.77735         0.016824      0.002060      0.012417
      6.07155     10.20595     15.44702         0.034626      0.020292      0.027048
      6.74328      4.01539     15.40272        -0.014329     -0.015337      0.005095
      6.54042     16.51557     15.46482         0.015083      0.014906      0.007372
      1.93565      1.80412     16.55881        -0.007822     -0.034845     -0.007267
      2.73406      8.14517     16.89222        -0.005344      0.024006      0.012150
     10.13228     14.29685     17.41917         0.015015      0.013448     -0.011431
      5.42453      0.88661     17.20593         0.011966      0.016745      0.006461
      7.12593      7.42958     17.70015         0.011056      0.014045     -0.001008
      5.74369     13.75162     17.95701        -0.009948      0.021888      0.015426
      4.23618     17.39293     18.26627         0.001952     -0.000842     -0.041295
      4.09811      4.63150     17.88447        -0.000375     -0.033562     -0.011959
      8.65303     11.00384     18.03441        -0.004327     -0.035436     -0.000102
      7.54160      4.83053      9.28678        -0.037162      0.066495     -0.037988
      5.19243     11.01363      9.55147         0.037031     -0.099017     -0.036483
      7.62309     17.26523      9.81811        -0.046499      0.050198      0.003445
      9.23272      9.27518     11.68287         0.103003      0.011577     -0.506902
      3.54599     15.42067     11.74393         0.003664     -0.068222     -0.100526
      7.57408      0.88611     14.52029        -0.020677     -0.001107     -0.011985
      5.23381      7.03905     15.00645         0.036401     -0.038872      0.006214
      7.68349     13.31241     15.28108        -0.003203     -0.050484     -0.012760
      1.13308      5.25120     16.91189         0.010221      0.033413      0.003994
      3.55836     11.50642     17.07137        -0.026957     -0.012357     -0.046852
 -----------------------------------------------------------------------------------
    total drift:                                0.031111     -0.010042      0.033400
```

For NH₃ alone:

```
  FREE ENERGIE OF THE ION-ELECTRON SYSTEM (eV)
  ---------------------------------------------------
  free  energy   TOTEN  =       -20.19720939 eV

  energy  without entropy=      -20.19720939  energy(sigma->0) =      -20.19720939
```

So E = −908.4417 − (−886.8696) − (−20.1972) = −1.375 eV, against PET-MAD's −1.414. The largest force on the molecule's atoms is 0.17 eV/Å.

With H₂O:

```
       N       E                     dE             d eps       ncg     rms          rms(c)
DAV:   1    -0.903192343112E+03   -0.90319E+03   -0.11362E+01  1008   0.892E+00    0.209E+00
DAV:   2    -0.903216330848E+03   -0.23988E-01   -0.89860E-01  1680   0.367E+00    0.145E+00
DAV:   3    -0.903150065547E+03    0.66265E-01   -0.22070E-01  1408   0.108E+00    0.440E-01
DAV:   4    -0.903152944149E+03   -0.28786E-02   -0.60556E-02  1384   0.503E-01    0.316E-01
DAV:   5    -0.903152051449E+03    0.89270E-03   -0.64204E-03  1504   0.260E-01    0.152E-01
DAV:   6    -0.903151985207E+03    0.66242E-04   -0.16965E-03  1240   0.983E-02    0.326E-02
DAV:   7    -0.903152290612E+03   -0.30541E-03   -0.38946E-04  1288   0.581E-02    0.265E-02
DAV:   8    -0.903152540539E+03   -0.24993E-03   -0.10466E-04   856   0.392E-02    0.124E-02
DAV:   9    -0.903152847819E+03   -0.30728E-03   -0.87899E-05   808   0.393E-02    0.571E-03
DAV:  10    -0.903153028367E+03   -0.18055E-03   -0.63521E-05   792   0.450E-02    0.464E-03
DAV:  11    -0.903153228692E+03   -0.20033E-03   -0.94840E-05   816   0.379E-02    0.420E-03
DAV:  12    -0.903153278368E+03   -0.49676E-04   -0.27004E-05   816   0.321E-02
   1 F= -.90315328E+03 E0= -.90315328E+03  d E =-.152200E-20

  FREE ENERGIE OF THE ION-ELECTRON SYSTEM (eV)
  ---------------------------------------------------
  free  energy   TOTEN  =      -903.15327837 eV

  energy  without entropy=     -903.15327837  energy(sigma->0) =     -903.15327837

 dipolmoment           0.000000      0.000000     -0.450030 electrons x Angstroem

 POSITION                                       TOTAL-FORCE (eV/Angst)
 -----------------------------------------------------------------------------------
      7.36206     15.61303     18.81632        -0.051217     -0.042087      0.016362
      8.78317     16.06797     18.45147         0.043043     -0.008700     -0.037913
      7.90195     16.41150     18.68246        -0.044611      0.043915     -0.015959
      4.28062      6.98327     10.12337         0.018729     -0.091792     -0.035513
      8.40321     13.25447     10.38208        -0.005396     -0.101932     -0.084314
      1.03624      0.67999     10.39025         0.024050      0.069940     -0.051417
      3.32619      3.49095     12.10788         0.027864     -0.030123     -0.272471
      4.23712      2.92156     15.96559        -0.028524      0.032569     -0.027216
      8.47591      9.19105     16.21908        -0.006585      0.011141      0.026013
      4.36409     15.43264     16.45358         0.014485     -0.003895      0.007004
      6.93950     17.73059     17.50021        -0.026157     -0.013023     -0.036208
      4.70951      5.48029      8.07883         0.000740      0.024227      0.045178
      8.20945     11.39934      8.57996        -0.009871      0.041576      0.056510
      4.67933     17.55497      8.68630         0.014848     -0.023748      0.023507
      2.93906      8.81837      8.87954         0.033242      0.056896      0.035722
      9.76309     15.02045      9.00754        -0.008324      0.021374      0.037444
      7.61794      1.85523      8.68675         0.006200     -0.046239      0.033784
      5.98025     14.25021      9.71887        -0.010450      0.044306      0.038188
      6.77791      8.05275      9.79312        -0.017196      0.039764      0.043685
      3.37544      2.01358      9.96431        -0.013067     -0.064689     -0.016611
      1.96576      5.87240     10.92232         0.136129     -0.015780      0.049242
      2.65396     12.18547     11.17091         0.041468      0.098781      0.126287
     10.15850     18.33326     11.52984         0.148509      0.116557      0.028369
      5.46757      5.04685     11.70198        -0.075707     -0.038004      0.315743
      7.03281     11.57298     12.04687         0.019821      0.106260      0.391258
      5.63002     17.86522     12.18112        -0.203156      0.092009      0.218220
      0.82549      2.72502     12.38472        -0.105120     -0.057703     -0.297219
      4.16973      8.63974     12.39232         0.128394     -0.100318     -0.070998
      8.48376     14.96173     12.48134        -0.035162     -0.124183     -0.138187
      4.54676      1.68406     13.64327        -0.185067      0.074425      0.107277
      8.29847      7.36581     14.11797         0.092488      0.039128      0.289533
      4.53294     13.50974     14.53976        -0.035753      0.004855     -0.070592
      2.99942      4.86636     14.36851        -0.024486     -0.022673     -0.021477
      9.82831     10.83282     14.55569        -0.006377      0.011579     -0.026014
     10.90632     16.60329     14.79621         0.018200      0.017757      0.049076
      6.11993     10.21156     15.44676         0.004105      0.013869      0.008701
      6.69550      4.00538     15.43413        -0.007713     -0.018305     -0.006251
      6.69844     16.44491     15.37406        -0.001225      0.012225      0.012850
      1.81959      2.00672     16.51362        -0.019696     -0.056000     -0.022133
      2.76036      8.16174     16.90638         0.002575      0.006491      0.000884
     10.26019     14.33417     17.46185        -0.012109      0.029971     -0.012510
      5.38248      0.84312     17.26931         0.007238     -0.020180      0.011057
      7.14631      7.45167     17.70661         0.022023      0.019230      0.015684
      5.85965     13.74195     17.95359         0.018357      0.009894      0.008757
      4.57961     17.36536     18.26153         0.029458      0.011824      0.009982
      4.11003      4.65714     17.87483         0.011093     -0.020942      0.010968
      8.70840     11.03275     18.00447        -0.014797      0.001822      0.022503
      7.54160      4.83053      9.28678        -0.037134      0.064682     -0.024558
      5.19243     11.01363      9.55147         0.027696     -0.128579     -0.047624
      7.62309     17.26523      9.81811        -0.047558      0.076499     -0.001141
      9.23272      9.27518     11.68287         0.120616     -0.038222     -0.516359
      3.54599     15.42067     11.74393         0.014379     -0.040679     -0.136530
      7.57082      0.92399     14.53807         0.009315      0.011940     -0.030046
      5.24346      7.01965     15.02491         0.027543     -0.011798      0.005408
      7.74197     13.25607     15.24037         0.001787     -0.068448     -0.007273
      1.13369      5.23277     16.90899        -0.002679      0.032029     -0.007869
      3.61934     11.49455     17.07053        -0.029257     -0.049490     -0.030793
 -----------------------------------------------------------------------------------
    total drift:                                0.028335      0.013029      0.056562
```

For H₂O alone:

```
  FREE ENERGIE OF THE ION-ELECTRON SYSTEM (eV)
  ---------------------------------------------------
  free  energy   TOTEN  =       -15.06444121 eV

  energy  without entropy=      -15.06444121  energy(sigma->0) =      -15.06444121
```

So E = −903.1533 − (−886.8696) − (−15.0644) = −1.219 eV, against PET-MAD's −1.255. The largest force on the molecule's atoms is 0.07 eV/Å.

With CO₂:

```
       N       E                     dE             d eps       ncg     rms          rms(c)
DAV:   1    -0.912586170029E+03   -0.91259E+03   -0.11607E+01  1136   0.930E+00    0.220E+00
DAV:   2    -0.912602111250E+03   -0.15941E-01   -0.98888E-01  1656   0.412E+00    0.148E+00
DAV:   3    -0.912536867773E+03    0.65243E-01   -0.20588E-01  1440   0.111E+00    0.472E-01
DAV:   4    -0.912538629746E+03   -0.17620E-02   -0.61028E-02  1424   0.542E-01    0.269E-01
DAV:   5    -0.912538138430E+03    0.49132E-03   -0.40557E-03  1584   0.258E-01    0.145E-01
DAV:   6    -0.912538034142E+03    0.10429E-03   -0.19845E-03  1208   0.991E-02    0.371E-02
DAV:   7    -0.912538175872E+03   -0.14173E-03   -0.40053E-04  1280   0.649E-02    0.244E-02
DAV:   8    -0.912538478619E+03   -0.30275E-03   -0.19957E-04   984   0.391E-02    0.136E-02
DAV:   9    -0.912538826743E+03   -0.34812E-03   -0.59082E-05   808   0.377E-02    0.656E-03
DAV:  10    -0.912539104097E+03   -0.27735E-03   -0.90724E-05   856   0.405E-02    0.442E-03
DAV:  11    -0.912539280284E+03   -0.17619E-03   -0.54013E-05   816   0.368E-02    0.255E-03
DAV:  12    -0.912539417070E+03   -0.13679E-03   -0.54874E-05   800   0.329E-02    0.147E-03
DAV:  13    -0.912539449463E+03   -0.32393E-04   -0.26604E-05   800   0.318E-02
   1 F= -.91253945E+03 E0= -.91253945E+03  d E =-.206037E-17

  FREE ENERGIE OF THE ION-ELECTRON SYSTEM (eV)
  ---------------------------------------------------
  free  energy   TOTEN  =      -912.53944946 eV

  energy  without entropy=     -912.53944946  energy(sigma->0) =     -912.53944946

 dipolmoment           0.000000      0.000000     -0.519966 electrons x Angstroem

 POSITION                                       TOTAL-FORCE (eV/Angst)
 -----------------------------------------------------------------------------------
      7.85168     16.26800     19.59569        -0.121123      0.070098     -0.172784
      8.10102     15.49079     20.40191         0.096065     -0.210721      0.205403
      7.60301     17.08179     18.79606        -0.008840      0.122120     -0.105098
      4.28062      6.98327     10.12337         0.023375     -0.077105     -0.056151
      8.40321     13.25447     10.38208        -0.015789     -0.110453     -0.058897
      1.03624      0.67999     10.39025         0.034025      0.034539     -0.064486
      3.32619      3.49095     12.10788         0.034413     -0.037465     -0.329709
      4.32249      2.96625     15.95092        -0.010310      0.036257     -0.029327
      8.44009      9.24698     16.21860        -0.018277     -0.000626      0.029356
      4.26654     15.42209     16.49298         0.041899      0.035984     -0.013424
      6.49067     18.24549     17.32250         0.014706     -0.017194     -0.023900
      4.70951      5.48029      8.07883         0.001691      0.020763      0.049414
      8.20945     11.39934      8.57996        -0.009185      0.034400      0.044960
      4.67933     17.55497      8.68630         0.012767     -0.011591      0.022685
      2.93906      8.81837      8.87954         0.032689      0.040629      0.042521
      9.76309     15.02045      9.00754        -0.013855      0.027269      0.031442
      7.61794      1.85523      8.68675         0.007331     -0.038451      0.039490
      5.98025     14.25021      9.71887        -0.007517      0.047297      0.028388
      6.77791      8.05275      9.79312        -0.020150      0.023267      0.046864
      3.37544      2.01358      9.96431        -0.015796     -0.049406     -0.005573
      1.96576      5.87240     10.92232         0.146738     -0.033095      0.077755
      2.65396     12.18547     11.17091         0.039032      0.081848      0.115392
     10.15850     18.33326     11.52984         0.138049      0.146992     -0.000037
      5.46757      5.04685     11.70198        -0.098763     -0.046657      0.339099
      7.03281     11.57298     12.04687         0.001561      0.088801      0.352463
      5.63002     17.86522     12.18112        -0.190492      0.113611      0.221740
      0.82549      2.72502     12.38472        -0.092922     -0.045463     -0.261863
      4.16973      8.63974     12.39232         0.116954     -0.099958     -0.069256
      8.48376     14.96173     12.48134        -0.073088     -0.091972     -0.096903
      4.54676      1.68406     13.64327        -0.189803      0.120136      0.058555
      8.29847      7.36581     14.11797         0.061179      0.050450      0.330516
      4.51668     13.54165     14.50505        -0.007879      0.016269     -0.038600
      3.00651      4.84457     14.39306        -0.026230     -0.047505     -0.007689
      9.77137     10.86613     14.55344         0.003541     -0.011725     -0.006992
     10.90631     16.62300     14.76470         0.001070     -0.001586      0.019154
      6.07639     10.22775     15.45089         0.011101      0.006859      0.005475
      6.74154      4.03798     15.41100         0.011727     -0.014954      0.006541
      6.63126     16.55302     15.49395         0.000550     -0.005673      0.004536
      1.93270      1.82218     16.53142        -0.013035     -0.020104     -0.013143
      2.72824      8.18113     16.91038        -0.004545      0.012304      0.000790
     10.15633     14.32639     17.37378        -0.014809      0.025365      0.040983
      5.40501      0.93587     17.23134        -0.011133     -0.058646      0.028088
      7.12870      7.46919     17.71071         0.026332      0.010252      0.005669
      5.75141     13.76898     17.94924         0.031842      0.032504      0.031371
      4.31479     17.39633     18.28100         0.008276      0.035748     -0.003640
      4.09092      4.66667     17.88048        -0.008092     -0.019781     -0.011044
      8.65038     11.05159     18.02486         0.001180     -0.033676      0.004210
      7.54160      4.83053      9.28678        -0.042605      0.070433     -0.041329
      5.19243     11.01363      9.55147         0.040438     -0.094782     -0.033971
      7.62309     17.26523      9.81811        -0.051118      0.045385      0.002534
      9.23272      9.27518     11.68287         0.099696      0.020792     -0.513894
      3.54599     15.42067     11.74393         0.020422     -0.071685     -0.119090
      7.54720      0.91004     14.51569        -0.009861     -0.015478     -0.030037
      5.23090      7.06811     15.03357         0.029340     -0.031782     -0.026269
      7.69650     13.32614     15.28881        -0.000614     -0.051650      0.001589
      1.13141      5.30231     16.90708         0.005930      0.020510     -0.001606
      3.56056     11.54644     17.07225        -0.018087     -0.041696     -0.052270
 -----------------------------------------------------------------------------------
    total drift:                                0.043908      0.013001      0.062241
```

For CO₂ alone:

```
  FREE ENERGIE OF THE ION-ELECTRON SYSTEM (eV)
  ---------------------------------------------------
  free  energy   TOTEN  =       -25.19075556 eV

  energy  without entropy=      -25.19075556  energy(sigma->0) =      -25.19075556
```

So E = −912.5394 − (−886.8696) − (−25.1908) = −0.479 eV, against PET-MAD's −0.689. The largest force on the molecule's atoms is 0.31 eV/Å.

With H₂O, split:

```
       N       E                     dE             d eps       ncg     rms          rms(c)
DAV:   1    -0.902035166110E+03   -0.90204E+03   -0.11374E+01  1008   0.891E+00    0.210E+00
DAV:   2    -0.902058524949E+03   -0.23359E-01   -0.91442E-01  1656   0.359E+00    0.146E+00
DAV:   3    -0.901991075549E+03    0.67449E-01   -0.22049E-01  1408   0.112E+00    0.454E-01
DAV:   4    -0.901993758440E+03   -0.26829E-02   -0.64876E-02  1440   0.519E-01    0.328E-01
DAV:   5    -0.901992711632E+03    0.10468E-02   -0.75979E-03  1496   0.280E-01    0.151E-01
DAV:   6    -0.901992568791E+03    0.14284E-03   -0.14918E-03  1256   0.987E-02    0.448E-02
DAV:   7    -0.901992906003E+03   -0.33721E-03   -0.57792E-04  1320   0.583E-02    0.299E-02
DAV:   8    -0.901993197837E+03   -0.29183E-03   -0.19765E-04  1008   0.486E-02    0.119E-02
DAV:   9    -0.901993479414E+03   -0.28158E-03   -0.72922E-05   792   0.371E-02    0.677E-03
DAV:  10    -0.901993741314E+03   -0.26190E-03   -0.69867E-05   792   0.463E-02    0.430E-03
DAV:  11    -0.901993925100E+03   -0.18379E-03   -0.89318E-05   896   0.356E-02    0.418E-03
DAV:  12    -0.901994033406E+03   -0.10831E-03   -0.31570E-05   800   0.319E-02    0.218E-03
DAV:  13    -0.901994097729E+03   -0.64323E-04   -0.23278E-05   816   0.231E-02    0.122E-03
DAV:  14    -0.901994134639E+03   -0.36910E-04   -0.15131E-05   816   0.228E-02
   1 F= -.90199413E+03 E0= -.90199413E+03  d E =-.551603E-15

  FREE ENERGIE OF THE ION-ELECTRON SYSTEM (eV)
  ---------------------------------------------------
  free  energy   TOTEN  =      -901.99413464 eV

  energy  without entropy=     -901.99413464  energy(sigma->0) =     -901.99413464

 dipolmoment           0.000000      0.000000     -0.363767 electrons x Angstroem

 POSITION                                       TOTAL-FORCE (eV/Angst)
 -----------------------------------------------------------------------------------
      6.47768     16.31371     14.92941         0.005533      0.047263     -0.082792
      7.11249     15.07421     19.08288        -0.090257     -0.124288     -0.074985
      6.42262     16.00455     15.84145        -0.005069     -0.039423      0.111257
      4.28062      6.98327     10.12337         0.015163     -0.066067     -0.038648
      8.40321     13.25447     10.38208        -0.030576     -0.181310     -0.092721
      1.03624      0.67999     10.39025        -0.030351      0.134872     -0.096588
      3.32619      3.49095     12.10788         0.025130     -0.013562     -0.237913
      4.16703      2.85157     15.99772        -0.035802      0.000364     -0.009876
      8.40912      9.17450     16.22304         0.003650      0.018522      0.020093
      4.49277     15.34260     16.33455         0.046613      0.043823      0.001614
      6.80577     17.34944     17.21534        -0.051791      0.047621     -0.055327
      4.70951      5.48029      8.07883         0.002376      0.016312      0.047618
      8.20945     11.39934      8.57996        -0.008018      0.046029      0.041065
      4.67933     17.55497      8.68630         0.024196     -0.006771      0.066029
      2.93906      8.81837      8.87954         0.035118      0.049008      0.033068
      9.76309     15.02045      9.00754        -0.027081      0.032560      0.047923
      7.61794      1.85523      8.68675         0.009483     -0.054158      0.035481
      5.98025     14.25021      9.71887         0.006041      0.069143      0.035850
      6.77791      8.05275      9.79312        -0.021320      0.024076      0.040791
      3.37544      2.01358      9.96431        -0.024870     -0.089248     -0.016301
      1.96576      5.87240     10.92232         0.143718     -0.031790      0.059292
      2.65396     12.18547     11.17091         0.020633      0.109297      0.120884
     10.15850     18.33326     11.52984         0.140693      0.132603     -0.022217
      5.46757      5.04685     11.70198        -0.087361     -0.047823      0.346048
      7.03281     11.57298     12.04687         0.041178      0.091934      0.317353
      5.63002     17.86522     12.18112        -0.058445     -0.008714      0.418576
      0.82549      2.72502     12.38472        -0.109162     -0.060219     -0.321736
      4.16973      8.63974     12.39232         0.111849     -0.098843     -0.103404
      8.48376     14.96173     12.48134        -0.125402     -0.003378      0.065784
      4.54676      1.68406     13.64327        -0.281485      0.101462     -0.039986
      8.29847      7.36581     14.11797         0.017395     -0.034491      0.278022
      4.62226     13.47962     14.42005        -0.023327      0.006742     -0.047593
      2.98239      4.83634     14.38917        -0.012552     -0.023236     -0.033233
      9.76709     10.83015     14.55859         0.005399      0.001534     -0.030823
      2.90832     16.61552     14.71274         0.022321      0.049959      0.002557
      6.07609     10.18035     15.41760         0.034054      0.026739      0.015669
      6.61761      3.95863     15.52060         0.020293     -0.017106     -0.036506
      4.47468     17.33217     18.08703         0.056410     -0.032122      0.002900
      1.74227      1.98814     16.49858        -0.021578     -0.013866     -0.044777
      2.70425      8.11184     16.88832         0.032011     -0.004320      0.028407
     10.30902     14.21933     17.19146        -0.025270      0.021124      0.023716
      5.21197      0.52755     17.04954        -0.026999     -0.043046      0.032883
      7.07173      7.41251     17.69122         0.049871      0.024603      0.011834
      5.77821     13.59858     18.01186         0.076613      0.058681      0.048852
      7.97227     16.22982     19.33892         0.033810      0.079607      0.001015
      4.02428      4.50675     17.96486        -0.035314      0.005608     -0.026678
      8.63917     10.98956     18.02978         0.035518     -0.014110     -0.012817
      7.54160      4.83053      9.28678        -0.032361      0.084027     -0.025614
      5.19243     11.01363      9.55147         0.044017     -0.120591     -0.020707
      7.62309     17.26523      9.81811        -0.005388      0.051708     -0.048237
      9.23272      9.27518     11.68287         0.095230     -0.010118     -0.495095
      3.54599     15.42067     11.74393         0.006522     -0.140571     -0.234495
      7.54929      0.93359     14.52584        -0.008616     -0.040507      0.020795
      5.22335      7.00011     14.99691         0.042345     -0.006193     -0.004827
      7.72784     13.29763     15.31598        -0.014756     -0.025800      0.004956
      1.09121      5.20741     16.91050         0.020039      0.007727      0.026060
      3.56221     11.40105     17.05731        -0.030067     -0.031274     -0.052496
 -----------------------------------------------------------------------------------
    total drift:                                0.024635     -0.008159      0.030632
```

So E = −901.9941 − (−886.8696) − (−15.0644) = −0.060 eV, against PET-MAD's −0.139. The largest force on the molecule's atoms is 0.17 eV/Å.

## Result

| Molecule | PET-MAD (eV) | DFT at that geometry, where checked (eV) | Closest contacts (Å) |
| --- | --- | --- | --- |
| NH₃ | −1.41 | −1.37 | N–Mg 2.15, H–Mg 2.66 |
| H₂O | −1.25 | −1.22 | O–Mg 2.02, H–Br 2.48 |
| CO₂ | −0.69 | −0.48 | O–Mg 2.18, C–Mg 3.31 |
| CO | −0.55 |  | C–Mg 2.35, O–Mg 3.47 |
| H₂O, split | −0.14 or lower | −0.06 | H–Br 1.46, O–Mg 1.96 |

DFT differs from PET-MAD by +0.04, +0.04, +0.21 and +0.08 eV. The largest in size, 0.21 eV, is taken as PET-MAD's error bar for the molecules that were checked.

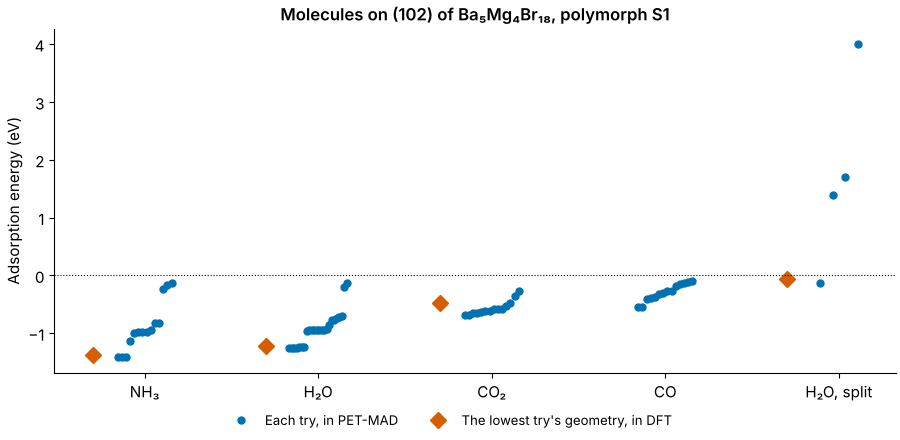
The adsorption energy at the end of each try that counts. Below zero the molecule is bound.

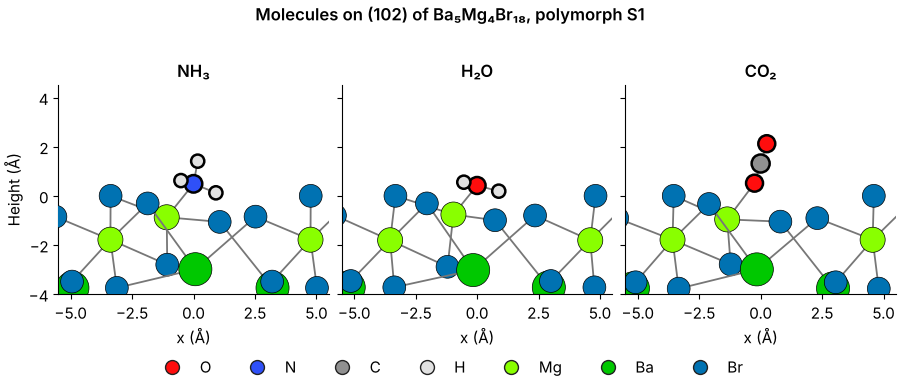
The geometries of the most strongly bound molecules in PET-MAD, seen along y, with a slice of the slab 7.2 Å deep. The molecule's atoms have heavy outlines and are drawn in front, and heights are from the face's outermost atom, which can lie outside the slice.

## Limits

These are static energies at 0 K for one molecule in each cell, with no zero-point energy or entropy. No barrier to splitting was calculated, and a search from random starts can miss the lowest site. Molecules with a spin, such as O₂, were left out, as PET-MAD has none. CO₂ was only started straight, and its lowest try stayed nearly so. Bent and bonded to the face, it might bind far more strongly. The lowest try of H₂O, split hadn't finished relaxing, so its energy is an upper bound in PET-MAD. Under H₂O, split, an atom of the face moves 3.8 Å.
